# The statistical mechanics of Hg2Ge3Ru3Pb4F44

The nominal charges in Hg2Ge3Ru3Pb4F44 are Hg +2, Ge +4, Ru +4, Pb +4 and F -1. This works out the orderings within each of its polymorphs, which polymorph is lowest at each temperature, and whether it would split into other compounds. These energies come from a learned interatomic potential, not from DFT, and are for static structures at zero pressure. Heights are in meV per atom above the lowest state that the search found. A structure is given by its space group, its conventional cell in Å and degrees, and one atom of each site, with its Wyckoff position and fractional coordinates. Wave vectors and meshes refer to the primitive cell that was calculated, which isn't always the one printed. An atom's neighbours are those within 1.2 times the distance of its nearest, with each distance scaled by the two atoms' covalent radii, and any within the sum of those radii.

## Exchanges

The energy in eV to exchange two atoms and relax, from the cheapest to the dearest exchange tried:
In S1, in a cell of 56 atoms: Ge with Ru, 0.09 to 0.52; Ge with Hg, 1.60 to 7.05; Ge with Pb, 0.23 to 5.13; Ru with Hg, 3.73 to 5.91; Ru with Pb, 0.88 to 4.14; Hg with Pb, 0.68 to 1.64.
In S25, in a cell of 56 atoms: Ge with Ru, 0.04 to 0.79; Ge with Hg, 1.68 to 2.47; Ge with Pb, -0.24 to 5.34; Ru with Hg, 1.69 to 5.68; Ru with Pb, 0.06 to 4.10; Hg with Pb, 0.27 to 1.70.
In S45, in a cell of 56 atoms: Ge with Ru, 0.04 to 0.66; Ge with Hg, 2.52 to 7.34; Ge with Pb, 0.31 to 5.14; Ru with Hg, 1.80 to 4.33; Ru with Pb, 0.35 to 4.18; Hg with Pb, 0.06 to 1.82.
In S3705, in a cell of 56 atoms: Ge with Ru, 0.05 to 1.41; Ge with Hg, -0.20 to 6.62; Ge with Pb, -0.07 to 5.04; Ru with Hg, -0.78 to 4.52; Ru with Pb, 0.43 to 1.76; Hg with Pb, -0.17 to 2.01.

## Framework F1

Framework F1 was taken from state S1. In its cell of 56 atoms, Ge, Ru and Pb share sites, which gives 4200 arrangements. With the shared sites taken as alike it has space group P1, and 1 symmetry operations map the cell on itself. Symmetry leaves 4200 distinct ones, and all were relaxed. In 456 the atoms left the framework as they relaxed.

At 300 K, kT = 0.02585 eV. For F1, the 10 largest terms g exp(−ΔE/kT), with ΔE in eV for the cell of 56 atoms above its lowest ordering, and g the number of arrangements that an ordering stands for:
1 × exp(−0.0000/0.02585) = 1
1 × exp(−0.0330/0.02585) = 0.2792
1 × exp(−0.0926/0.02585) = 0.02786
1 × exp(−0.0999/0.02585) = 0.02097
1 × exp(−0.1683/0.02585) = 0.001486
1 × exp(−0.2592/0.02585) = 4.428e-05
1 × exp(−0.2788/0.02585) = 2.07e-05
1 × exp(−0.2823/0.02585) = 1.81e-05
1 × exp(−0.2923/0.02585) = 1.231e-05
1 × exp(−0.2939/0.02585) = 1.156e-05
The other 4190 orderings add 3.555e-05.
Z = 1.33, so F = −kT ln Z = -0.0074 eV for the cell, or -0.13 meV/atom. The mean ΔE is 0.0107 eV, so S = ln Z + ⟨ΔE⟩/kT = 0.285 + 0.412 = 0.697 k for the cell, against ln 4200 = 8.343 k for a random arrangement.

At 900 K, kT = 0.07756 eV. For F1, the 10 largest terms g exp(−ΔE/kT), with ΔE in eV for the cell of 56 atoms above its lowest ordering, and g the number of arrangements that an ordering stands for:
1 × exp(−0.0000/0.07756) = 1
1 × exp(−0.0330/0.07756) = 0.6536
1 × exp(−0.0926/0.07756) = 0.3031
1 × exp(−0.0999/0.07756) = 0.2758
1 × exp(−0.1683/0.07756) = 0.1141
1 × exp(−0.2592/0.07756) = 0.03538
1 × exp(−0.2788/0.07756) = 0.02746
1 × exp(−0.2823/0.07756) = 0.02625
1 × exp(−0.2923/0.07756) = 0.02309
1 × exp(−0.2939/0.07756) = 0.02261
The other 4190 orderings add 0.2357.
Z = 2.717, so F = −kT ln Z = -0.0775 eV for the cell, or -1.38 meV/atom. The mean ΔE is 0.0830 eV, so S = ln Z + ⟨ΔE⟩/kT = 1.000 + 1.070 = 2.070 k for the cell, against ln 4200 = 8.343 k for a random arrangement.

For F1 against temperature: the mean energy and the free energy of the arrangements (meV/atom above the lowest state, without vibrations), their entropy and heat capacity (k per atom), the lowest ordering's share, and the Warren–Cowley parameters of nearest shared sites (Ge-Ru, Ge-Pb, Ru-Pb), which are negative where unlike neighbours are commoner than by chance. Where the atoms' sizes differ much, that shell can miss the longer bonds, and since the parameters are normalised by the overall composition they can then pass their usual bounds. An ordering's symmetry copies count as arrangements here. A random arrangement's entropy is 0.149 k per atom.
100 K: E 0.0, F 0.0, S 0.002, C 0.006, lowest 98%, α 0.61 -0.94 0.16
200 K: E +0.1, F 0.0, S 0.008, C 0.011, lowest 87%, α 0.53 -0.91 0.13
300 K: E +0.2, F -0.1, S 0.012, C 0.013, lowest 75%, α 0.46 -0.87 0.09
450 K: E +0.4, F -0.3, S 0.018, C 0.016, lowest 62%, α 0.39 -0.82 0.04
600 K: E +0.6, F -0.6, S 0.024, C 0.023, lowest 52%, α 0.35 -0.77 0.00
750 K: E +1.0, F -1.0, S 0.030, C 0.033, lowest 44%, α 0.34 -0.74 -0.03
900 K: E +1.5, F -1.4, S 0.037, C 0.043, lowest 37%, α 0.33 -0.71 -0.05
1050 K: E +2.1, F -1.9, S 0.044, C 0.050, lowest 31%, α 0.32 -0.68 -0.06
1200 K: E +2.8, F -2.5, S 0.051, C 0.056, lowest 25%, α 0.31 -0.66 -0.07
1500 K: E +4.3, F -4.0, S 0.065, C 0.063, lowest 17%, α 0.30 -0.60 -0.07
1800 K: E +6.0, F -5.9, S 0.076, C 0.064, lowest 12%, α 0.27 -0.55 -0.07

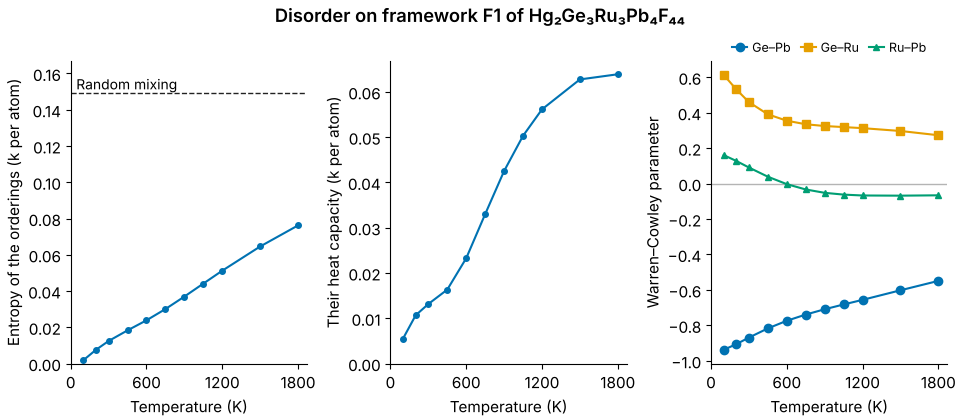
The orderings of framework F1 in equilibrium, without vibrations. Their entropy is 0.012 k per atom at 300 K and 0.037 at 900 K, against 0.149 for random mixing. A negative Warren–Cowley parameter means that unlike neighbours are commoner than by chance.

The lowest ordering of F1:
P1; a 7.767, b 7.783, c 13.321, α 78.1, β 78.4, γ 80.1
Hg 0.550 0.974 0.248
Hg 0.082 0.442 0.233
Ge 0.063 0.966 0.198
Ge 0.969 0.581 0.744
Ge 0.434 0.626 0.642
Ru 0.561 0.438 0.306
Ru 0.138 0.129 0.510
Ru 0.422 0.381 0.980
Pb 0.758 0.697 0.005
Pb 0.857 0.773 0.478
Pb 0.667 0.079 0.741
Pb 0.064 0.117 0.911
F 0.853 0.945 0.172
F 0.784 0.502 0.301
F 0.455 0.667 0.312
F 0.348 0.055 0.427
F 0.158 0.980 0.062
F 0.285 0.508 0.085
F 0.488 0.203 0.091
F 0.041 0.235 0.389
F 0.867 0.243 0.992
F 0.628 0.503 0.973
F 0.125 0.734 0.215
F 0.967 0.948 0.335
F 0.212 0.332 0.517
F 0.215 0.285 0.972
F 0.009 0.200 0.182
F 0.658 0.202 0.294
F 0.340 0.373 0.303
F 0.926 0.548 0.090
F 0.268 0.992 0.231
F 0.669 0.817 0.384
F 0.001 0.584 0.411
F 0.590 0.836 0.105
F 0.355 0.690 0.529
F 0.291 0.020 0.839
F 0.090 0.364 0.776
F 0.769 0.501 0.768
F 0.454 0.405 0.690
F 0.710 0.956 0.551
F 0.992 0.584 0.606
F 0.635 0.853 0.893
F 0.539 0.377 0.447
F 0.061 0.904 0.509
F 0.195 0.654 0.715
F 0.883 0.808 0.719
F 0.597 0.493 0.161
F 0.663 0.601 0.572
F 0.479 0.774 0.705
F 0.943 0.876 0.970
F 0.916 0.099 0.801
F 0.227 0.020 0.628
F 0.359 0.561 0.878
F 0.956 0.600 0.879
F 0.559 0.239 0.883
F 0.917 0.193 0.589
Hg has 7 or 8 F at 2.22–2.74 Å (uncounted ones from 2.71); Ge has 5 or 6 F at 1.68–1.91 Å; Ru has 6 F at 1.80–1.97 Å; Pb has 5 to 7 F at 1.93–2.63 Å (uncounted ones from 2.35).
Volume 13.65 Å³/atom. Energy 0.0 meV/atom.

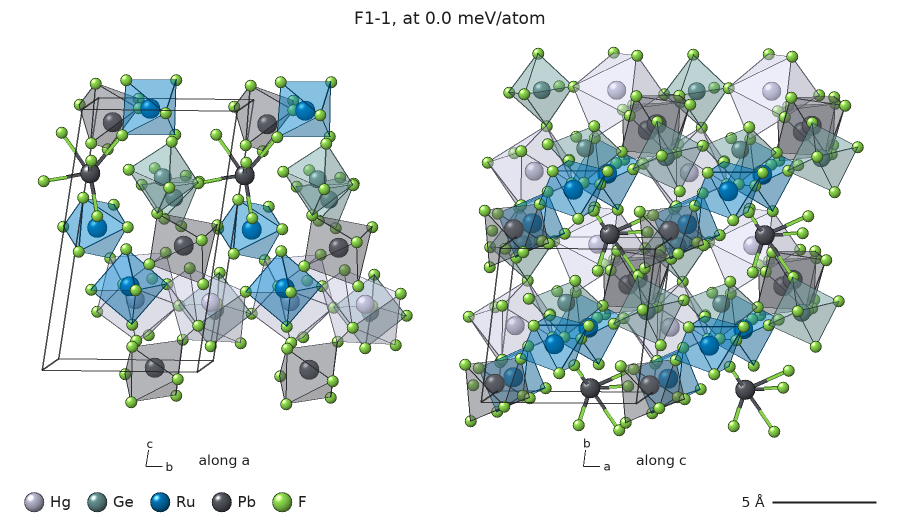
F1-1, at 0.0 meV/atom, seen along a (left) and along c (right), with its conventional cell outlined. Polyhedra are drawn round Hg, Ge, Ru and Pb where four to nine neighbours enclose it.

The special quasirandom structure of F1, relaxed:
P1; a 7.719, b 7.810, c 14.046, α 80.0, β 76.5, γ 76.9
Hg 0.021 0.463 0.752
Hg 0.566 0.919 0.780
Ge 0.649 0.586 0.005
Ge 0.928 0.370 0.192
Ge 0.965 0.996 0.066
Ru 0.029 0.952 0.810
Ru 0.403 0.041 0.254
Ru 0.313 0.587 0.354
Pb 0.565 0.442 0.673
Pb 0.851 0.813 0.518
Pb 0.339 0.309 0.960
Pb 0.194 0.130 0.533
F 0.089 0.171 0.821
F 0.470 0.202 0.743
F 0.302 0.565 0.694
F 0.996 0.647 0.608
F 0.038 0.887 0.953
F 0.516 0.716 0.921
F 0.784 0.460 0.914
F 0.733 0.974 0.623
F 0.754 0.078 0.047
F 0.499 0.397 0.032
F 0.274 0.852 0.788
F 0.038 0.006 0.671
F 0.690 0.632 0.534
F 0.791 0.728 0.999
F 0.784 0.051 0.836
F 0.821 0.339 0.696
F 0.629 0.662 0.716
F 0.460 0.067 0.936
F 0.948 0.742 0.799
F 0.197 0.304 0.624
F 0.402 0.968 0.575
F 0.138 0.456 0.900
F 0.368 0.668 0.455
F 0.024 0.802 0.134
F 0.621 0.889 0.237
F 0.510 0.230 0.230
F 0.551 0.540 0.296
F 0.000 0.289 0.476
F 0.396 0.027 0.390
F 0.148 0.380 0.092
F 0.579 0.337 0.553
F 0.081 0.940 0.488
F 0.284 0.830 0.283
F 0.169 0.177 0.279
F 0.501 0.425 0.842
F 0.335 0.359 0.420
F 0.239 0.519 0.254
F 0.121 0.126 0.008
F 0.934 0.118 0.172
F 0.059 0.646 0.411
F 0.497 0.656 0.107
F 0.386 0.059 0.124
F 0.788 0.418 0.092
F 0.777 0.956 0.400
Hg has 7 or 8 F at 2.18–2.57 Å; Ge has 3 to 6 F at 1.67–2.03 Å; Ru has 6 F at 1.80–2.00 Å; Pb has 5 or 6 F at 1.94–2.29 Å (uncounted ones from 2.36).
Volume 14.20 Å³/atom. Energy +118.6 meV/atom.

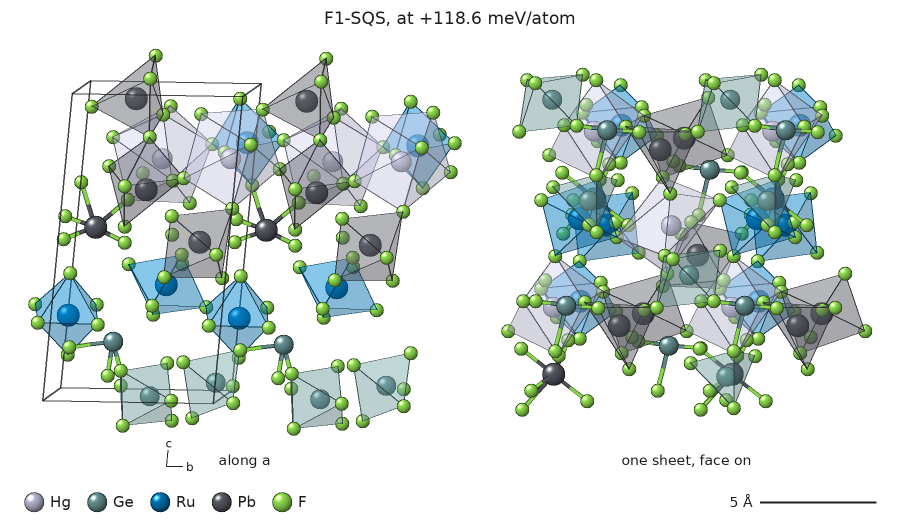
F1-SQS, at +118.6 meV/atom, seen along a (left) and as one sheet, face on (right), with its conventional cell outlined. Polyhedra are drawn round Hg, Ge, Ru and Pb where four to nine neighbours enclose it.

## Framework F2

Framework F2 was taken from state S25. In its cell of 56 atoms, Ge, Ru, Hg and Pb share sites, which gives 277200 arrangements. With the shared sites taken as alike it has space group P1, and 1 symmetry operations map the cell on itself. 790 distinct ones were relaxed. A lattice cluster expansion proposed most of them, by importance sampling, but every energy is the potential's own. In 380 the atoms left the framework as they relaxed.

At 300 K, kT = 0.02585 eV. For F2, the 10 largest terms g exp(−ΔE/kT), with ΔE in eV for the cell of 56 atoms above its lowest ordering, and g the number of arrangements that an ordering stands for:
1 × exp(−0.0000/0.02585) = 1
1 × exp(−0.0919/0.02585) = 0.02859
1 × exp(−0.1669/0.02585) = 0.001572
1.293 × exp(−0.1737/0.02585) = 0.001564
0.9344 × exp(−0.2130/0.02585) = 0.0002471
1 × exp(−0.2304/0.02585) = 0.0001345
1 × exp(−0.2342/0.02585) = 0.0001163
0.9221 × exp(−0.2524/0.02585) = 5.306e-05
1 × exp(−0.2724/0.02585) = 2.656e-05
1 × exp(−0.2752/0.02585) = 2.378e-05
The other 780 orderings add 7.624e-05.
Z = 1.032, so F = −kT ln Z = -0.0008 eV for the cell, or -0.01 meV/atom. The mean ΔE is 0.0032 eV, so S = ln Z + ⟨ΔE⟩/kT = 0.032 + 0.124 = 0.156 k for the cell, against ln 277200 = 12.532 k for a random arrangement.

At 900 K, kT = 0.07756 eV. For F2, the 10 largest terms g exp(−ΔE/kT), with ΔE in eV for the cell of 56 atoms above its lowest ordering, and g the number of arrangements that an ordering stands for:
1 × exp(−0.0000/0.07756) = 1
1 × exp(−0.0919/0.07756) = 0.3058
1.293 × exp(−0.1737/0.07756) = 0.1377
1 × exp(−0.1669/0.07756) = 0.1163
0.9344 × exp(−0.2130/0.07756) = 0.05997
1 × exp(−0.2304/0.07756) = 0.05124
1 × exp(−0.2342/0.07756) = 0.04882
0.9221 × exp(−0.2524/0.07756) = 0.0356
1 × exp(−0.2724/0.07756) = 0.02983
1 × exp(−0.2752/0.07756) = 0.02876
The other 780 orderings add 0.2658.
Z = 2.08, so F = −kT ln Z = -0.0568 eV for the cell, or -1.01 meV/atom. The mean ΔE is 0.1130 eV, so S = ln Z + ⟨ΔE⟩/kT = 0.732 + 1.457 = 2.190 k for the cell, against ln 277200 = 12.532 k for a random arrangement.

For F2 against temperature: the mean energy and the free energy of the arrangements (meV/atom above the lowest state, without vibrations), their entropy and heat capacity (k per atom), the lowest ordering's share, and the Warren–Cowley parameters of nearest shared sites (Ge-Ru, Ge-Hg, Ge-Pb, Ru-Hg, Ru-Pb, Hg-Pb), which are negative where unlike neighbours are commoner than by chance. Where the atoms' sizes differ much, that shell can miss the longer bonds, and since the parameters are normalised by the overall composition they can then pass their usual bounds. An ordering's symmetry copies count as arrangements here. A random arrangement's entropy is 0.224 k per atom.
100 K: E 0.0, F 0.0, S 0.000, C 0.000, lowest 100%, α 0.74 -0.55 -0.55 -0.94 0.03 0.13
200 K: E 0.0, F 0.0, S 0.001, C 0.003, lowest 100%, α 0.74 -0.55 -0.55 -0.94 0.03 0.13
300 K: E +0.1, F 0.0, S 0.003, C 0.009, lowest 97%, α 0.73 -0.55 -0.54 -0.93 0.03 0.13
450 K: E +0.3, F -0.1, S 0.009, C 0.025, lowest 88%, α 0.71 -0.58 -0.52 -0.92 0.01 0.14; 1.8% rests on samples worth 2 independent ones
600 K: E +0.7, F -0.2, S 0.019, C 0.040, lowest 75%, α 0.67 -0.64 -0.48 -0.90 -0.01 0.17; 5.4% rests on samples worth 2 independent ones
750 K: E +1.3, F -0.6, S 0.029, C 0.052, lowest 61%, α 0.64 -0.69 -0.45 -0.89 -0.03 0.21; 10% rests on samples worth 3 independent ones
900 K: E +2.0, F -1.0, S 0.039, C 0.059, lowest 48%, α 0.61 -0.75 -0.43 -0.89 -0.04 0.24; 16% rests on samples worth 4 independent ones
1050 K: E +2.8, F -1.6, S 0.048, C 0.062, lowest 38%, α 0.59 -0.79 -0.40 -0.89 -0.04 0.28; 22% rests on samples worth 6 independent ones
1200 K: E +3.6, F -2.2, S 0.057, C 0.062, lowest 29%, α 0.57 -0.83 -0.38 -0.88 -0.04 0.30; 27% rests on samples worth 8 independent ones
1500 K: E +5.2, F -3.9, S 0.070, C 0.060, lowest 18%, α 0.54 -0.88 -0.34 -0.86 -0.04 0.33; 38% rests on samples worth 12 independent ones
1800 K: E +6.7, F -5.9, S 0.081, C 0.058, lowest 12%, α 0.52 -0.91 -0.31 -0.84 -0.03 0.33; 47% rests on samples worth 15 independent ones

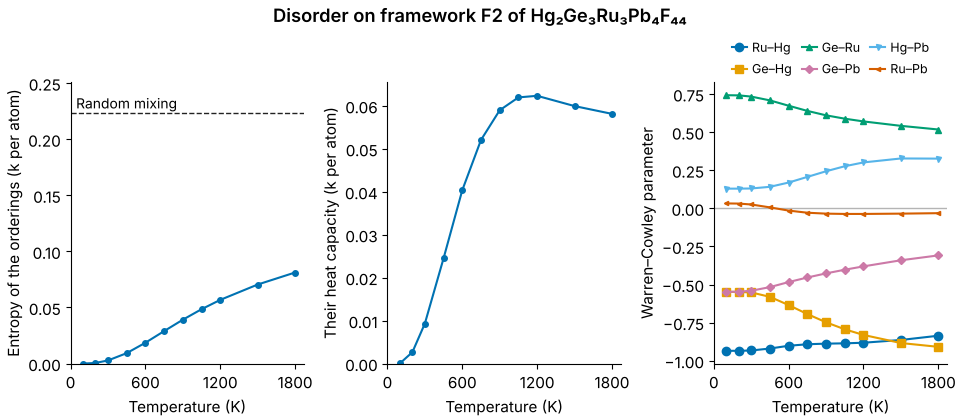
The orderings of framework F2 in equilibrium, without vibrations. Their entropy is 0.003 k per atom at 300 K and 0.039 at 900 K, against 0.224 for random mixing. A negative Warren–Cowley parameter means that unlike neighbours are commoner than by chance.

The lowest ordering of F2:
P1; a 7.762, b 7.785, c 13.314, α 78.2, β 78.5, γ 80.0
Hg 0.544 0.977 0.251
Hg 0.075 0.445 0.238
Ge 0.056 0.969 0.202
Ge 0.963 0.583 0.747
Ge 0.427 0.628 0.645
Ru 0.554 0.438 0.311
Ru 0.130 0.131 0.515
Ru 0.415 0.383 0.984
Pb 0.752 0.699 0.008
Pb 0.850 0.775 0.481
Pb 0.659 0.081 0.744
Pb 0.057 0.120 0.914
F 0.846 0.948 0.176
F 0.777 0.502 0.306
F 0.448 0.668 0.316
F 0.341 0.057 0.433
F 0.152 0.983 0.066
F 0.279 0.508 0.090
F 0.482 0.203 0.093
F 0.034 0.236 0.394
F 0.861 0.245 0.996
F 0.621 0.506 0.978
F 0.119 0.737 0.218
F 0.961 0.950 0.339
F 0.204 0.334 0.522
F 0.209 0.287 0.975
F 0.003 0.203 0.186
F 0.652 0.202 0.301
F 0.334 0.374 0.308
F 0.919 0.550 0.095
F 0.262 0.994 0.235
F 0.662 0.819 0.387
F 0.996 0.587 0.414
F 0.584 0.835 0.109
F 0.347 0.692 0.533
F 0.285 0.022 0.843
F 0.083 0.366 0.779
F 0.762 0.503 0.772
F 0.447 0.407 0.693
F 0.702 0.958 0.555
F 0.984 0.587 0.610
F 0.628 0.855 0.897
F 0.532 0.379 0.452
F 0.053 0.906 0.513
F 0.189 0.655 0.718
F 0.876 0.810 0.724
F 0.591 0.491 0.166
F 0.656 0.603 0.575
F 0.472 0.776 0.709
F 0.938 0.878 0.974
F 0.908 0.101 0.805
F 0.218 0.022 0.633
F 0.351 0.564 0.883
F 0.950 0.601 0.883
F 0.553 0.243 0.886
F 0.908 0.196 0.594
Hg has 7 or 8 F at 2.22–2.72 Å (uncounted ones from 2.73); Ge has 5 or 6 F at 1.68–1.91 Å; Ru has 6 F at 1.80–1.98 Å; Pb has 5 to 7 F at 1.93–2.62 Å (uncounted ones from 2.35).
Volume 13.64 Å³/atom. Energy 0.0 meV/atom.

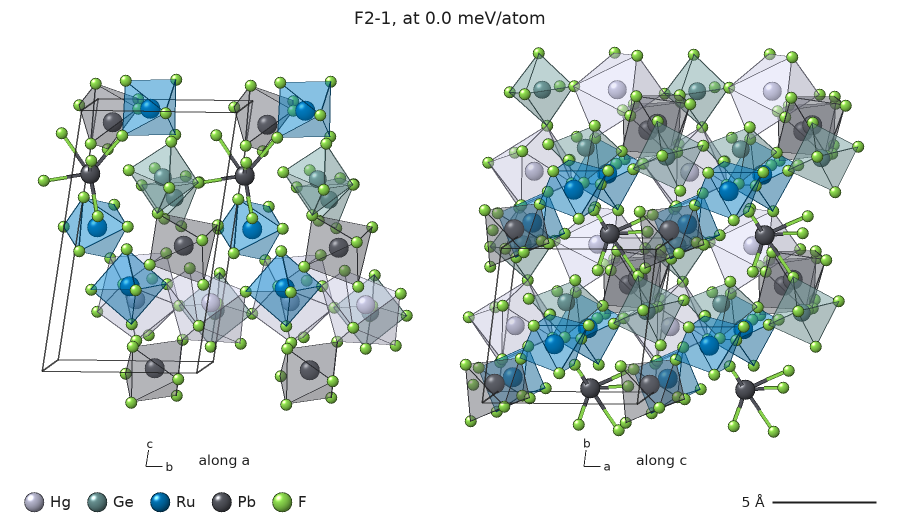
F2-1, at 0.0 meV/atom, seen along a (left) and along c (right), with its conventional cell outlined. Polyhedra are drawn round Hg, Ge, Ru and Pb where four to nine neighbours enclose it.

The special quasirandom structure of F2, relaxed:
P1; a 7.904, b 8.683, c 12.625, α 80.3, β 81.7, γ 74.5
Hg 0.040 0.551 0.703
Hg 0.800 0.816 0.456
Ge 0.025 0.990 0.198
Ge 0.652 0.940 0.737
Ge 0.118 0.188 0.921
Ru 0.788 0.703 0.993
Ru 0.128 0.175 0.531
Ru 0.544 0.966 0.204
Pb 0.477 0.364 0.323
Pb 0.452 0.396 0.004
Pb 0.968 0.431 0.261
Pb 0.477 0.604 0.683
F 0.808 0.042 0.158
F 0.701 0.489 0.282
F 0.346 0.588 0.324
F 0.261 0.007 0.462
F 0.115 0.037 0.061
F 0.291 0.576 0.065
F 0.455 0.128 0.096
F 0.995 0.255 0.404
F 0.928 0.303 0.979
F 0.640 0.565 0.981
F 0.057 0.788 0.196
F 0.928 0.986 0.336
F 0.282 0.311 0.459
F 0.223 0.322 0.992
F 0.972 0.227 0.199
F 0.486 0.122 0.310
F 0.235 0.365 0.238
F 0.925 0.547 0.104
F 0.231 0.981 0.240
F 0.647 0.811 0.316
F 0.963 0.583 0.363
F 0.603 0.794 0.108
F 0.394 0.434 0.633
F 0.331 0.076 0.902
F 0.144 0.330 0.802
F 0.723 0.545 0.725
F 0.604 0.133 0.754
F 0.647 0.969 0.596
F 0.005 0.685 0.550
F 0.655 0.870 0.889
F 0.646 0.250 0.427
F 0.966 0.062 0.587
F 0.230 0.738 0.684
F 0.866 0.833 0.727
F 0.564 0.356 0.159
F 0.577 0.695 0.535
F 0.491 0.832 0.751
F 0.913 0.841 0.004
F 0.023 0.076 0.860
F 0.257 0.110 0.644
F 0.400 0.528 0.845
F 0.957 0.606 0.886
F 0.638 0.250 0.929
F 0.992 0.355 0.593
Hg has 6 or 7 F at 2.10–2.51 Å; Ge has 5 or 6 F at 1.66–2.01 Å; Ru has 4 or 6 F at 1.79–2.01 Å; Pb has 5 to 7 F at 1.92–2.32 Å (uncounted ones from 2.31).
Volume 14.62 Å³/atom. Energy +79.0 meV/atom.

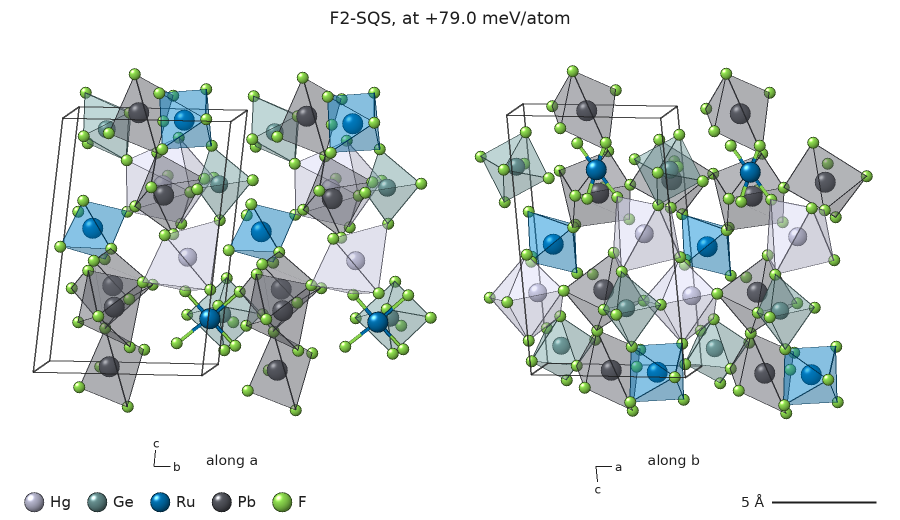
F2-SQS, at +79.0 meV/atom, seen along a (left) and along b (right), with its conventional cell outlined. Polyhedra are drawn round Hg, Ge, Ru and Pb where four to nine neighbours enclose it.

## Framework F3

Framework F3 was taken from state S45. In its cell of 56 atoms, Ge, Ru, Hg and Pb share sites, which gives 277200 arrangements. With the shared sites taken as alike it has space group P1, and 1 symmetry operations map the cell on itself. 735 distinct ones were relaxed. A lattice cluster expansion proposed most of them, by importance sampling, but every energy is the potential's own. In 370 the atoms left the framework as they relaxed.

At 300 K, kT = 0.02585 eV. For F3, the 10 largest terms g exp(−ΔE/kT), with ΔE in eV for the cell of 56 atoms above its lowest ordering, and g the number of arrangements that an ordering stands for:
1 × exp(−0.0000/0.02585) = 1
1 × exp(−0.0415/0.02585) = 0.2009
1 × exp(−0.0595/0.02585) = 0.1002
1 × exp(−0.1210/0.02585) = 0.009289
3.742 × exp(−0.1736/0.02585) = 0.004537
73.96 × exp(−0.2579/0.02585) = 0.003442
1 × exp(−0.1507/0.02585) = 0.00294
1 × exp(−0.2074/0.02585) = 0.0003284
1 × exp(−0.2352/0.02585) = 0.0001119
1.098 × exp(−0.2508/0.02585) = 6.716e-05
The other 725 orderings add 0.0003535.
Z = 1.322, so F = −kT ln Z = -0.0072 eV for the cell, or -0.13 meV/atom. The mean ΔE is 0.0134 eV, so S = ln Z + ⟨ΔE⟩/kT = 0.279 + 0.519 = 0.798 k for the cell, against ln 277200 = 12.532 k for a random arrangement.

At 900 K, kT = 0.07756 eV. For F3, the 10 largest terms g exp(−ΔE/kT), with ΔE in eV for the cell of 56 atoms above its lowest ordering, and g the number of arrangements that an ordering stands for:
73.96 × exp(−0.2579/0.07756) = 2.66
1 × exp(−0.0000/0.07756) = 1
1 × exp(−0.0415/0.07756) = 0.5856
1 × exp(−0.0595/0.07756) = 0.4645
3.742 × exp(−0.1736/0.07756) = 0.399
18.12 × exp(−0.3382/0.07756) = 0.2313
1 × exp(−0.1210/0.07756) = 0.2102
1 × exp(−0.1507/0.07756) = 0.1433
25.29 × exp(−0.4072/0.07756) = 0.1327
167.8 × exp(−0.5757/0.07756) = 0.1003
The other 725 orderings add 0.9405.
Z = 6.868, so F = −kT ln Z = -0.1494 eV for the cell, or -2.67 meV/atom. The mean ΔE is 0.2013 eV, so S = ln Z + ⟨ΔE⟩/kT = 1.927 + 2.595 = 4.522 k for the cell, against ln 277200 = 12.532 k for a random arrangement.

For F3 against temperature: the mean energy and the free energy of the arrangements (meV/atom above the lowest state, without vibrations), their entropy and heat capacity (k per atom), the lowest ordering's share, and the Warren–Cowley parameters of nearest shared sites (Ge-Ru, Ge-Hg, Ge-Pb, Ru-Hg, Ru-Pb, Hg-Pb), which are negative where unlike neighbours are commoner than by chance. Where the atoms' sizes differ much, that shell can miss the longer bonds, and since the parameters are normalised by the overall composition they can then pass their usual bounds. An ordering's symmetry copies count as arrangements here. A random arrangement's entropy is 0.224 k per atom.
100 K: E +5.1, F +5.1, S 0.001, C 0.004, lowest 99%, α 0.99 1.00 -2.41 1.00 0.13 1.00
200 K: E +5.2, F +5.0, S 0.007, C 0.014, lowest 89%, α 0.91 0.95 -2.27 0.95 0.03 1.00
300 K: E +5.3, F +5.0, S 0.014, C 0.022, lowest 76%, α 0.80 0.85 -2.08 0.85 -0.07 1.00
450 K: E +5.8, F +4.7, S 0.030, C 0.060, lowest 56%, α 0.54 0.63 -1.72 0.62 -0.19 1.00; 8.2% rests on samples worth 2 independent ones
600 K: E +6.8, F +4.2, S 0.051, C 0.083, lowest 37%, α 0.12 0.30 -1.26 0.29 -0.31 0.99; 26% rests on samples worth 2 independent ones
750 K: E +7.8, F +3.4, S 0.069, C 0.074, lowest 23%, α -0.25 0.03 -0.87 0.01 -0.40 0.98; 45% rests on samples worth 2 independent ones
900 K: E +8.7, F +2.4, S 0.081, C 0.060, lowest 15%, α -0.48 -0.14 -0.63 -0.16 -0.46 0.97; 58% rests on samples worth 2 independent ones
1050 K: E +9.4, F +1.3, S 0.089, C 0.051, lowest 10%, α -0.60 -0.23 -0.49 -0.24 -0.48 0.95; 67% rests on samples worth 2 independent ones
1200 K: E +10.0, F +0.1, S 0.096, C 0.045, lowest 6.8%, α -0.65 -0.28 -0.41 -0.28 -0.49 0.93; 73% rests on samples worth 3 independent ones
1500 K: E +11.1, F -2.5, S 0.105, C 0.038, lowest 3.8%, α -0.65 -0.31 -0.32 -0.28 -0.51 0.91; 80% rests on samples worth 4 independent ones
1800 K: E +12.0, F -5.3, S 0.111, C 0.034, lowest 2.4%, α -0.62 -0.29 -0.29 -0.25 -0.51 0.89; 84% rests on samples worth 5 independent ones

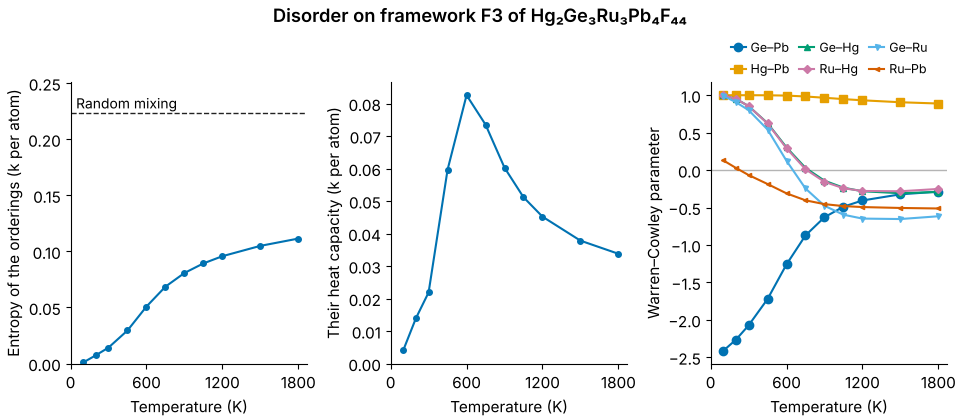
The orderings of framework F3 in equilibrium, without vibrations. Their entropy is 0.014 k per atom at 300 K and 0.081 at 900 K, against 0.224 for random mixing. A negative Warren–Cowley parameter means that unlike neighbours are commoner than by chance.

The lowest ordering of F3:
P1; a 5.268, b 9.811, c 15.502, α 90.9, β 93.4, γ 103.6
Hg 0.479 0.326 0.727
Hg 0.105 0.778 0.482
Ge 0.468 0.500 0.492
Ge 0.987 0.174 0.884
Ge 0.834 0.980 0.172
Ru 0.794 0.044 0.613
Ru 0.152 0.646 0.781
Ru 0.969 0.504 0.994
Pb 0.285 0.930 0.968
Pb 0.530 0.717 0.289
Pb 0.659 0.335 0.216
Pb 0.106 0.148 0.388
F 0.216 0.313 0.836
F 0.001 0.436 0.261
F 0.898 0.301 0.959
F 0.863 0.695 0.347
F 0.802 0.794 0.187
F 0.882 0.145 0.512
F 0.799 0.204 0.333
F 0.534 0.521 0.226
F 0.135 0.726 0.677
F 0.712 0.949 0.710
F 0.272 0.494 0.054
F 0.696 0.426 0.447
F 0.405 0.554 0.745
F 0.228 0.583 0.532
F 0.183 0.563 0.893
F 0.507 0.427 0.595
F 0.777 0.446 0.093
F 0.378 0.565 0.386
F 0.555 0.154 0.634
F 0.410 0.796 0.826
F 0.235 0.711 0.207
F 0.376 0.231 0.139
F 0.098 0.047 0.826
F 0.087 0.028 0.258
F 0.894 0.485 0.743
F 0.057 0.184 0.671
F 0.839 0.164 0.162
F 0.601 0.959 0.252
F 0.399 0.828 0.383
F 0.368 0.278 0.308
F 0.735 0.202 0.810
F 0.910 0.731 0.824
F 0.577 0.938 0.089
F 0.923 0.944 0.410
F 0.235 0.164 0.967
F 0.536 0.910 0.553
F 0.755 0.040 0.933
F 0.039 0.942 0.590
F 0.066 0.980 0.096
F 0.405 0.104 0.452
F 0.706 0.660 0.520
F 0.675 0.506 0.924
F 0.202 0.347 0.461
F 0.021 0.697 0.023
Hg has 7 F at 2.21–2.52 Å; Ge has 6 F at 1.72–1.85 Å; Ru has 6 F at 1.81–2.00 Å; Pb has 6 or 7 F at 1.92–2.74 Å (uncounted ones from 2.39).
Volume 13.87 Å³/atom. Energy +5.1 meV/atom.

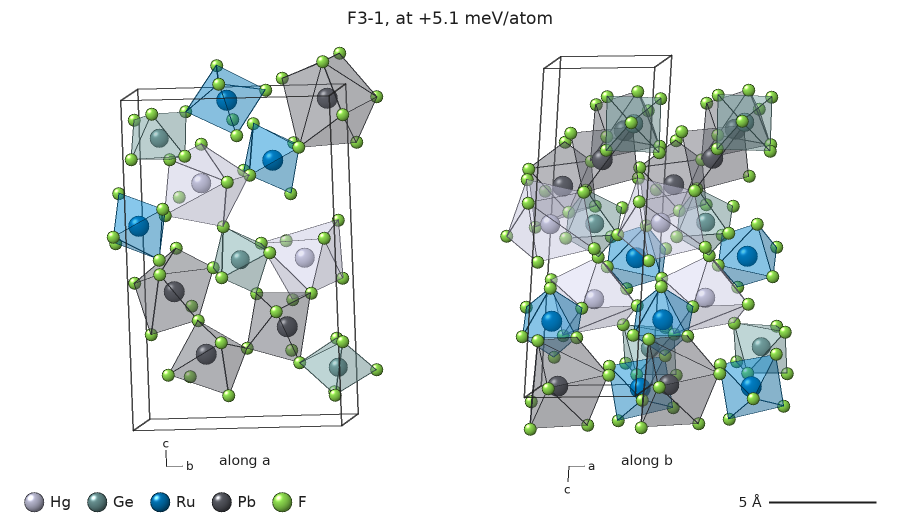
F3-1, at +5.1 meV/atom, seen along a (left) and along b (right), with its conventional cell outlined. Polyhedra are drawn round Hg, Ge, Ru and Pb.

The special quasirandom structure of F3, relaxed:
P1; a 5.432, b 10.375, c 14.896, α 93.4, β 92.1, γ 97.5
Hg 0.690 0.012 0.134
Hg 0.136 0.141 0.365
Ge 0.032 0.165 0.910
Ge 0.905 0.087 0.619
Ge 0.482 0.687 0.285
Ru 0.964 0.498 0.988
Ru 0.211 0.790 0.518
Ru 0.107 0.877 0.952
Pb 0.486 0.473 0.465
Pb 0.181 0.661 0.773
Pb 0.555 0.332 0.730
Pb 0.648 0.335 0.209
F 0.310 0.200 0.856
F 0.950 0.443 0.253
F 0.096 0.333 0.970
F 0.664 0.611 0.366
F 0.668 0.803 0.231
F 0.869 0.090 0.504
F 0.853 0.225 0.339
F 0.531 0.552 0.213
F 0.261 0.774 0.672
F 0.679 0.045 0.692
F 0.205 0.545 0.075
F 0.798 0.406 0.482
F 0.485 0.576 0.761
F 0.458 0.663 0.535
F 0.198 0.565 0.902
F 0.414 0.426 0.594
F 0.737 0.432 0.067
F 0.202 0.527 0.401
F 0.815 0.250 0.628
F 0.354 0.825 0.867
F 0.189 0.687 0.241
F 0.341 0.312 0.135
F 0.980 0.992 0.860
F 0.027 0.016 0.269
F 0.957 0.501 0.723
F 0.199 0.152 0.661
F 0.876 0.221 0.142
F 0.495 0.122 0.220
F 0.423 0.787 0.379
F 0.468 0.349 0.331
F 0.879 0.228 0.819
F 0.902 0.738 0.833
F 0.297 0.831 0.047
F 0.016 0.869 0.440
F 0.201 0.097 0.997
F 0.455 0.928 0.535
F 0.760 0.136 0.966
F 0.987 0.928 0.612
F 0.837 0.899 0.035
F 0.415 0.058 0.392
F 0.957 0.656 0.529
F 0.731 0.449 0.894
F 0.242 0.265 0.465
F 0.857 0.657 0.001
Hg has 3 or 4 F at 1.88–2.27 Å; Ge has 5 or 6 F at 1.70–1.89 Å; Ru has 4 or 6 F at 1.80–2.03 Å; Pb has 5 to 8 F at 1.93–2.74 Å (uncounted ones from 2.38).
Volume 14.82 Å³/atom. Energy +141.4 meV/atom.

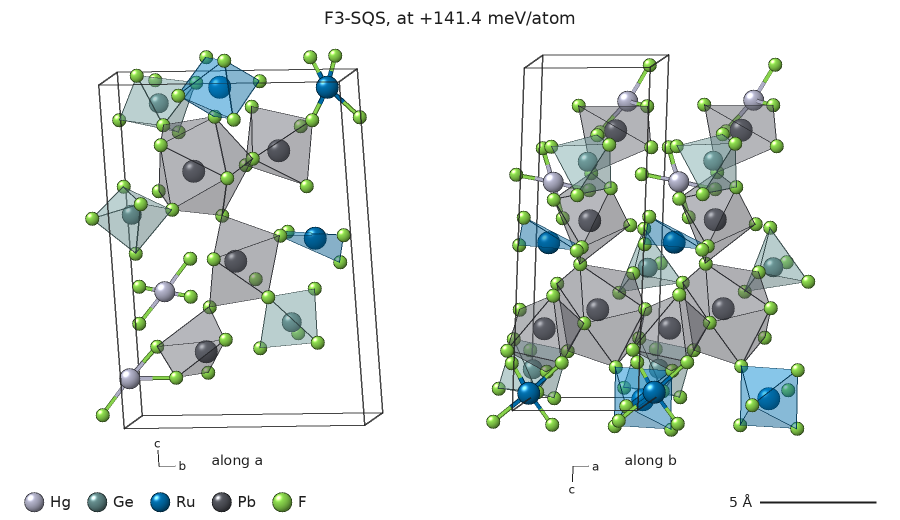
F3-SQS, at +141.4 meV/atom, seen along a (left) and along b (right), with its conventional cell outlined. Polyhedra are drawn round Ge, Ru and Pb where four to nine neighbours enclose it.

## Framework F4

Framework F4 was taken from state S3705. In its cell of 56 atoms, Ge, Ru and Pb share sites, which gives 4200 arrangements. With the shared sites taken as alike it has space group P1, and 1 symmetry operations map the cell on itself. 706 distinct ones were relaxed. A lattice cluster expansion proposed most of them, by importance sampling, but every energy is the potential's own. In 407 the atoms left the framework as they relaxed.

At 300 K, kT = 0.02585 eV. For F4, the 10 largest terms g exp(−ΔE/kT), with ΔE in eV for the cell of 56 atoms above its lowest ordering, and g the number of arrangements that an ordering stands for:
1 × exp(−0.0000/0.02585) = 1
1 × exp(−0.3161/0.02585) = 4.891e-06
1 × exp(−0.3260/0.02585) = 3.334e-06
1 × exp(−0.5027/0.02585) = 3.595e-09
1 × exp(−0.5260/0.02585) = 1.46e-09
1 × exp(−0.5957/0.02585) = 9.822e-11
1 × exp(−0.6454/0.02585) = 1.438e-11
1 × exp(−0.6491/0.02585) = 1.246e-11
1 × exp(−0.6798/0.02585) = 3.803e-12
1 × exp(−0.7671/0.02585) = 1.299e-13
The other 696 orderings add 1.037e-13.
Z = 1, so F = −kT ln Z = 0.0000 eV for the cell, or 0.00 meV/atom. The mean ΔE is 0.0000 eV, so S = ln Z + ⟨ΔE⟩/kT = 0.000 + 0.000 = 0.000 k for the cell, against ln 4200 = 8.343 k for a random arrangement.

At 900 K, kT = 0.07756 eV. For F4, the 10 largest terms g exp(−ΔE/kT), with ΔE in eV for the cell of 56 atoms above its lowest ordering, and g the number of arrangements that an ordering stands for:
1 × exp(−0.0000/0.07756) = 1
1 × exp(−0.3161/0.07756) = 0.01697
1 × exp(−0.3260/0.07756) = 0.01494
1 × exp(−0.5027/0.07756) = 0.001532
1 × exp(−0.5260/0.07756) = 0.001134
1 × exp(−0.5957/0.07756) = 0.0004614
1 × exp(−0.6454/0.07756) = 0.0002432
1 × exp(−0.6491/0.07756) = 0.0002319
1 × exp(−0.6798/0.07756) = 0.0001561
2.854 × exp(−0.8250/0.07756) = 6.85e-05
The other 696 orderings add 0.0001882.
Z = 1.036, so F = −kT ln Z = -0.0027 eV for the cell, or -0.05 meV/atom. The mean ΔE is 0.0121 eV, so S = ln Z + ⟨ΔE⟩/kT = 0.035 + 0.156 = 0.191 k for the cell, against ln 4200 = 8.343 k for a random arrangement.

For F4 against temperature: the mean energy and the free energy of the arrangements (meV/atom above the lowest state, without vibrations), their entropy and heat capacity (k per atom), the lowest ordering's share, and the Warren–Cowley parameters of nearest shared sites (Ge-Ru, Ge-Pb, Ru-Pb), which are negative where unlike neighbours are commoner than by chance. Where the atoms' sizes differ much, that shell can miss the longer bonds, and since the parameters are normalised by the overall composition they can then pass their usual bounds. An ordering's symmetry copies count as arrangements here. A random arrangement's entropy is 0.149 k per atom.
100 K: E +56.4, F +56.4, S 0.000, C 0.000, lowest 100%, α -0.52 -0.52 -0.14; 100% has left the framework
200 K: E +56.4, F +56.4, S 0.000, C 0.000, lowest 100%, α -0.52 -0.52 -0.14; 100% has left the framework
300 K: E +56.4, F +56.4, S 0.000, C 0.000, lowest 100%, α -0.52 -0.52 -0.14; 100% has left the framework
450 K: E +56.4, F +56.4, S 0.000, C 0.001, lowest 100%, α -0.52 -0.52 -0.14; 100% has left the framework
600 K: E +56.5, F +56.4, S 0.001, C 0.003, lowest 100%, α -0.51 -0.51 -0.14; 100% has left the framework
750 K: E +56.5, F +56.4, S 0.002, C 0.007, lowest 99%, α -0.51 -0.50 -0.14; 100% has left the framework
900 K: E +56.7, F +56.4, S 0.003, C 0.013, lowest 97%, α -0.51 -0.49 -0.14; 100% has left the framework
1050 K: E +56.9, F +56.3, S 0.006, C 0.019, lowest 94%, α -0.50 -0.47 -0.14; 100% has left the framework
1200 K: E +57.2, F +56.2, S 0.009, C 0.026, lowest 90%, α -0.50 -0.45 -0.14; 100% has left the framework
1500 K: E +58.0, F +55.9, S 0.016, C 0.040, lowest 80%, α -0.49 -0.40 -0.15; 99% has left the framework
1800 K: E +59.2, F +55.4, S 0.024, C 0.050, lowest 68%, α -0.47 -0.36 -0.14; 98% has left the framework; 1.2% rests on samples worth 1 independent ones

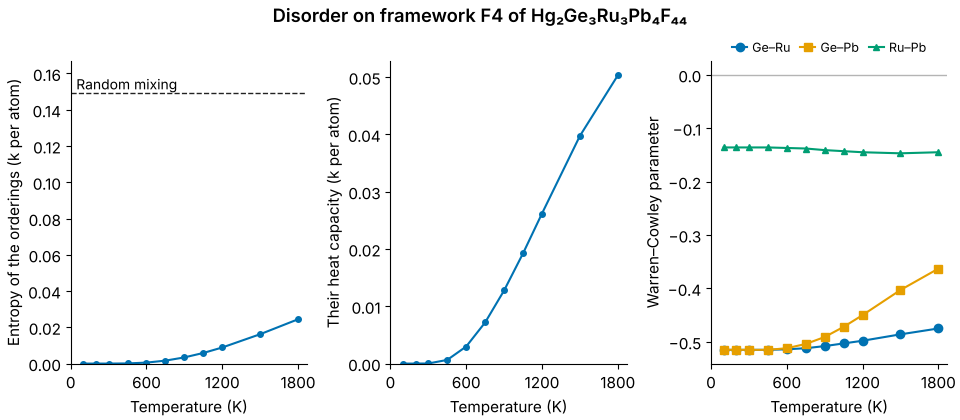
The orderings of framework F4 in equilibrium, without vibrations. Their entropy is 0.000 k per atom at 300 K and 0.003 at 900 K, against 0.149 for random mixing. A negative Warren–Cowley parameter means that unlike neighbours are commoner than by chance; up to 100% of the weight is on orderings that left the framework.

The lowest ordering of F4:
P1; a 7.035, b 8.874, c 14.382, α 82.8, β 86.8, γ 76.6
Hg 0.291 0.614 0.584
Hg 0.954 0.094 0.966
Ge 0.424 0.884 0.758
Ge 0.414 0.141 0.546
Ge 0.459 0.120 0.224
Ru 0.462 0.587 0.949
Ru 0.994 0.364 0.164
Ru 0.641 0.730 0.334
Pb 0.959 0.023 0.492
Pb 0.585 0.272 0.763
Pb 0.131 0.820 0.160
Pb 0.936 0.627 0.837
F 0.660 0.745 0.759
F 0.403 0.800 0.883
F 0.459 0.939 0.633
F 0.031 0.601 0.705
F 0.741 0.463 0.173
F 0.968 0.976 0.363
F 0.888 0.710 0.276
F 0.039 0.366 0.287
F 0.277 0.264 0.149
F 0.895 0.252 0.473
F 0.853 0.249 0.723
F 0.279 0.024 0.254
F 0.943 0.839 0.856
F 0.603 0.079 0.129
F 0.195 0.571 0.928
F 0.197 0.020 0.044
F 0.742 0.741 0.448
F 0.091 0.768 0.507
F 0.972 0.348 0.037
F 0.512 0.469 0.653
F 0.932 0.172 0.188
F 0.631 0.037 0.489
F 0.498 0.256 0.286
F 0.211 0.016 0.778
F 0.721 0.628 0.956
F 0.396 0.310 0.472
F 0.554 0.488 0.835
F 0.696 0.180 0.898
F 0.074 0.551 0.132
F 0.955 0.972 0.628
F 0.579 0.185 0.625
F 0.668 0.523 0.358
F 0.519 0.399 0.017
F 0.563 0.017 0.787
F 0.616 0.962 0.302
F 0.311 0.304 0.799
F 0.533 0.741 0.218
F 0.913 0.869 0.056
F 0.395 0.762 0.390
F 0.313 0.740 0.729
F 0.377 0.688 0.057
F 0.938 0.406 0.857
F 0.217 0.205 0.617
F 0.276 0.042 0.482
Hg has 2 or 3 F at 1.99–2.32 Å; Ge has 5 or 6 F at 1.67–2.02 Å; Ru has 6 F at 1.79–2.02 Å; Pb has 3 to 7 F at 1.92–2.41 Å.
Volume 15.47 Å³/atom. Energy +56.4 meV/atom.

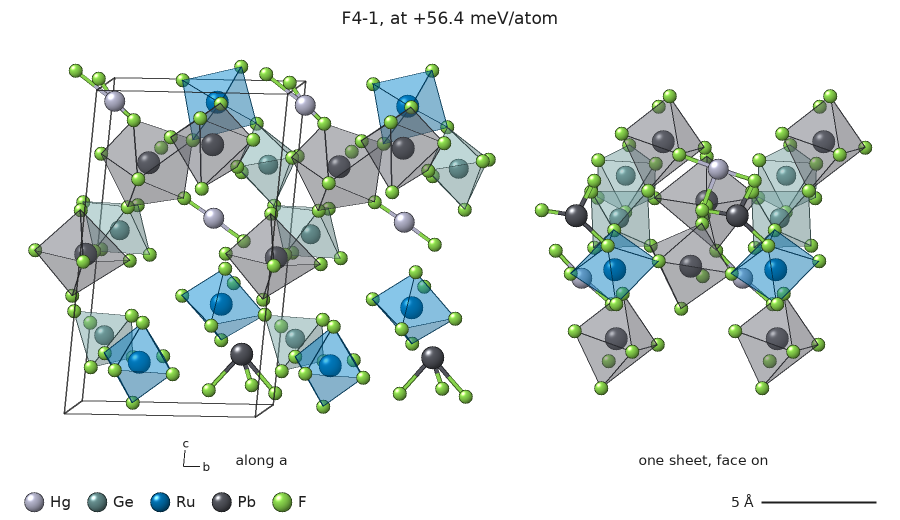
F4-1, at +56.4 meV/atom, seen along a (left) and as one sheet, face on (right), with its conventional cell outlined. Polyhedra are drawn round Ge, Ru and Pb where four to nine neighbours enclose it.

The special quasirandom structure of F4, relaxed:
P1; a 6.751, b 8.268, c 15.260, α 82.6, β 85.4, γ 77.2
Hg 0.258 0.521 0.590
Hg 0.817 0.221 0.003
Ge 0.390 0.610 0.929
Ge 0.382 0.890 0.726
Ge 0.700 0.701 0.314
Ru 0.017 0.983 0.474
Ru 0.507 0.249 0.808
Ru 0.250 0.803 0.242
Pb 0.489 0.174 0.496
Pb 0.979 0.368 0.200
Pb 0.560 0.160 0.226
Pb 0.888 0.627 0.817
F 0.623 0.738 0.736
F 0.332 0.795 0.846
F 0.456 0.956 0.617
F 0.980 0.559 0.697
F 0.674 0.364 0.153
F 0.052 0.920 0.357
F 0.953 0.686 0.275
F 0.119 0.327 0.311
F 0.314 0.304 0.161
F 0.884 0.203 0.440
F 0.737 0.272 0.742
F 0.313 0.026 0.247
F 0.910 0.853 0.826
F 0.663 0.049 0.117
F 0.147 0.569 0.908
F 0.033 0.223 0.089
F 0.744 0.663 0.423
F 0.140 0.746 0.508
F 0.953 0.558 0.109
F 0.339 0.350 0.712
F 0.865 0.152 0.256
F 0.734 0.956 0.483
F 0.502 0.225 0.352
F 0.171 0.039 0.741
F 0.645 0.658 0.921
F 0.455 0.431 0.468
F 0.485 0.487 0.833
F 0.675 0.137 0.908
F 0.299 0.590 0.212
F 0.004 0.010 0.590
F 0.637 0.212 0.594
F 0.728 0.485 0.296
F 0.476 0.423 0.994
F 0.533 0.021 0.774
F 0.663 0.928 0.313
F 0.283 0.228 0.881
F 0.600 0.756 0.206
F 0.100 0.893 0.149
F 0.419 0.718 0.346
F 0.273 0.733 0.694
F 0.300 0.730 0.012
F 0.887 0.396 0.867
F 0.212 0.268 0.556
F 0.304 0.019 0.456
Hg has 4 or 6 F at 2.05–2.54 Å (uncounted ones from 2.53); Ge has 6 F at 1.69–1.94 Å; Ru has 4 or 6 F at 1.80–2.03 Å; Pb has 6 or 7 F at 1.93–2.28 Å.
Volume 14.69 Å³/atom. Energy +95.0 meV/atom.

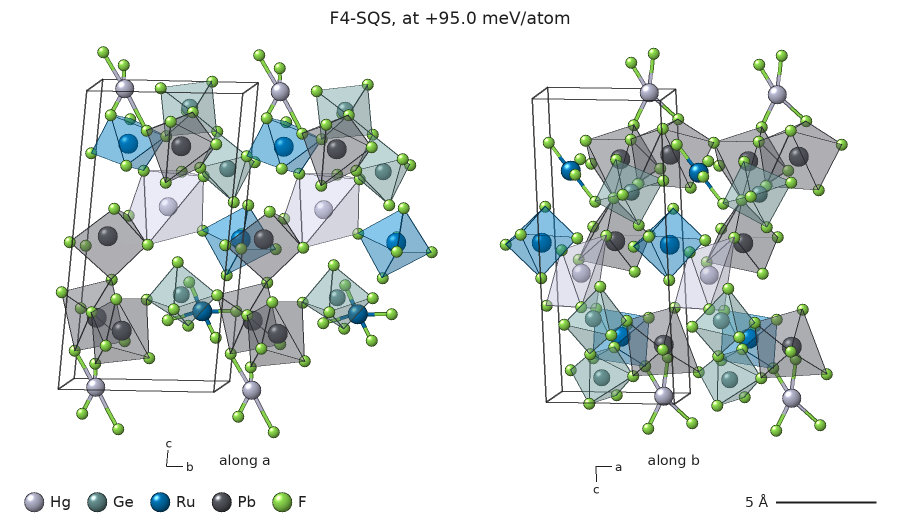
F4-SQS, at +95.0 meV/atom, seen along a (left) and along b (right), with its conventional cell outlined. Polyhedra are drawn round Hg, Ge, Ru and Pb where four to nine neighbours enclose it.

## Competing phases

141 phases of these elements were relaxed in the same potential. They are known or predicted structures, some with an element swapped. The lowest mixture of them with the composition Hg2Ge3Ru3Pb4F44, by shares of the atoms, with formation energies in eV per atom:
0.2143 of HgGeF6 (R-3), -2.2324
0.2143 of GePbF6 (R-3), -2.5805
0.2232 of PbF4 (I4/mmm), -1.8354
The mixture's formation energy is -1.9873 and that of the lowest state of Hg2Ge3Ru3Pb4F44 is -1.9571 eV per atom, so the crystal lies 30.3 meV/atom above the mixture at 0 K, without zero-point energy. A competing phase that the list lacks would raise that height.

Other phases, with the space group that each started in, its formation energy in eV per atom and its height in meV per atom above that mixture's plane:
PbF4 (I41/amd) -1.833, +2
GeF4 (I-43m) -2.533, +12
RuPbF7 (P-1) -1.898, +20
GePbF6 (R-3) -2.558, +23
HgRuF7 (P21/c) -1.572, +37
GeF4 (Cmce) -2.508, +37
GeF4 (I4/mmm) -2.491, +54
HgPbF6 (R-3) -1.732, +57
PbF3 (C2/m) -2.077, +60
PbF3 (P42/mcm) -2.075, +62
PbF3 (Fm-3m) -2.041, +96
GePb2F8 (C2/m) -2.499, +98
Pb3F8 (Pc) -2.156, +118
HgRuF6 (C2/m) -1.609, +122
PbF3 (P-1) -2.003, +134
Pb3F8 (P21/c) -2.136, +138
RuPbF6 (P312) -1.935, +144
RuPb2F8 (C2/m) -2.071, +160
Pb2F5 (Cmcm) -2.188, +164
Pb7F17 (P1) -2.205, +183
HgF2 (Fm-3m) -1.509, +202
HgF2 (Immm) -1.509, +202
HgF2 (Cmce) -1.509, +202
HgF2 (Pnma) -1.502, +209
Pb3F7 (P-1) -2.226, +212
Pb5F12 (P21/c) -2.184, +219
Hg4PbF10 (I4/m) -1.667, +230
HgGeF5 (P-1) -2.223, +239
Hg3PbF8 (Pm-3m) -1.704, +239
Hg2PbF6 (Immm) -1.771, +250
HgPbF4 (Fddd) -1.903, +272
HgPb2F6 (Immm) -2.037, +293
Hg2PbF6 (C2/m) -1.718, +303
HgPb3F8 (Pm-3m) -2.100, +307
HgPb4F10 (R-3m) -2.139, +315
PbF2 (Pnma) -2.305, +334
PbF2 (Fm-3m) -2.302, +338
PbF2 (Aea2) -2.302, +338
Hg2F5 (P-1) -1.211, +346
Hg2GeF6 (P-1) -2.046, +369
HgF4 (Cmce) -0.847, +431
HgF4 (Fddd) -0.841, +438
Hg2GeF6 (R3m) -1.957, +458
HgF3 (Pm-3m) -0.958, +482
Hg2RuF6 (C2/m) -1.411, +559
F2 (C2/c) 0.000, +629
F2 (Cmce) 0.001, +630
F2 (C2/m) 0.002, +631
GeF3 (P-1) -2.391, +633
GeF3 (Fm-3m) -2.380, +644
GeF3 (P42/mcm) -2.363, +661
Hg3GeF6 (R-3) -1.838, +723
Hg2GeF5 (Cm) -1.911, +728
Ge3F8 (P21/c) -2.360, +882
HgF (I4/mmm) -1.246, +1006
Ge5F12 (P21/c) -2.286, +1161
Ge2PbF6 (C2/m) -2.207, +1222
Ge7F16 (Cc) -2.249, +1296
Hg3F2 (Fdd2) -0.926, +1651
GeF2 (P212121) -2.139, +1683
GeF2 (P41212) -2.139, +1683
GeF2 (Pnma) -2.135, +1687
Hg2F (P1) -0.741, +2052
Hg8F (I4/mmm) -0.221, +3294
Hg (P-1) 0.000, +3876
Hg (I4/mmm) 0.004, +3880
Hg (P6/mmm) 0.006, +3882
Hg (R-3m) 0.011, +3886
Hg15Pb (P-6m2) 0.012, +4062
Hg11Pb (P6/mmm) 0.015, +4123
Hg8Pb (I4/mmm) 0.009, +4194
Hg17Pb2 (R-3m) 0.029, +4197
Hg7Pb (Fm-3m) 0.011, +4234
Hg5Pb (Pmmn) 0.005, +4345
Hg6Pb (P4/mmm) 0.072, +4346
Hg13Pb3 (Amm2) 0.008, +4406
Hg4Pb (Immm) 0.005, +4438
Hg7Pb2 (P-31m) 0.011, +4505
Hg3Pb (R-3m) 0.005, +4577
Hg3Pb (P63/mmc) 0.025, +4596
Hg8Pb3 (P-1) 0.006, +4641
Hg5Pb2 (R-3m) 0.021, +4693
Hg7Pb3 (P-1) 0.017, +4728
Hg2Pb (Cm) 0.013, +4817
Hg5Pb3 (P4/mmm) 0.004, +4924
Hg3Pb2 (R-3m) 0.002, +4991
Hg7Pb5 (Pmm2) 0.009, +5045
Hg5Pb4 (I4/mmm) 0.019, +5132
Hg6Pb5 (P-1) 0.004, +5146
HgPb (P-3m1) 0.012, +5280
Hg5Pb6 (P-1) 0.010, +5405
Hg4Pb5 (I4/mmm) 0.013, +5436
Hg3Pb4 (Cm) 0.010, +5477
Hg3Pb5 (P4/mmm) 0.008, +5624
HgPb2 (Immm) 0.006, +5738
Hg2Pb5 (I4/mmm) 0.002, +5867
Hg3Pb8 (C2/m) 0.005, +5906
HgPb3 (P4/mmm) 0.002, +5966
HgPb3 (Pm-3m) 0.010, +5974
Hg2Pb7 (P-31m) 0.009, +6050
HgPb4 (R-3m) 0.005, +6108
Hg3Pb13 (Amm2) 0.015, +6153
Ru (P63/mmc) 0.000, +6196
HgPb5 (Cmmm) 0.006, +6202
HgPb6 (R-3) 0.022, +6285
Hg2Pb13 (P-1) 0.003, +6292
Ru (Fm-3m) 0.111, +6306
HgPb7 (Fm-3m) 0.007, +6319
HgPb8 (I4/mmm) 0.002, +6353
HgPb15 (Cmmm) 0.003, +6489
Pb (Fm-3m) 0.000, +6660
Pb (P63/mmc) 0.005, +6665
Pb (P63/mmc) 0.009, +6669
Ge3Ru4 (Pnma) -0.218, +7698
GeRu (P213) -0.334, +7868
GeRu (Pm-3m) -0.298, +7904
Ge3Ru2 (Pbcn) -0.390, +8213
Ge3Ru2 (P-4c2) -0.387, +8217
Ge2Ru (C2/m) -0.295, +8576
Ge (Fd-3m) 0.000, +10209
Ge (P63/mmc) 0.008, +10217
Ge (P63/mmc) 0.018, +10226

## The polymorphs against temperature

A polymorph is one ordered structure, or one framework with all its orderings, and states of nearly the same structure count as one. Its free energy is its static energy, with the free energy of its own orderings if it has any, plus harmonic vibrations, which for a framework are interpolated between those of up to three orderings. The symmetry copies of a framework's lowest ordering don't count as entropy in it, though some may remain where its symmetry wasn't found. Polymorphs don't mix: at each temperature the crystal takes the one of lowest free energy. The harmonic estimate flatters floppy frameworks, above all when hot, and knows nothing of melting. Orderings are worked out for only a few frameworks at most, so any other polymorph has no entropy of mixing, and its free energy is an upper bound.

The polymorphs in order of free energy at 300 K, with the space group (at a tolerance of its own, so it can differ from the other tables') and the volume in Å³/atom of the lowest state, and the energy in meV per atom above the products: static, and then the free energy at 100, 300, 600 and 900 K:
F1, P1, 13.65: +30.3; +30.8, +36.0, +61.0, +94.8 (orderings of one framework, which takes in F2)
S97, P1, 14.57: +37.2; +36.5, +40.0, +63.0, +94.6
S105, P1, 14.87: +37.4; +36.8, +40.2, +63.3, +95.3
S122, P1, 14.95: +37.9; +37.2, +40.5, +63.3, +95.1
S100, P1, 14.89: +37.3; +36.9, +40.7, +64.3, +96.9
F3, P1, 13.87: +35.4; +35.9, +40.9, +65.2, +96.5 (orderings of one framework)
S139, P1, 14.51: +38.2; +37.5, +41.0, +64.1, +96.2
S206, P1, 14.67: +39.7; +39.0, +42.3, +65.2, +97.0
S150, P1, 14.19: +38.6; +38.3, +42.3, +66.3, +99.2
S217, P1, 14.73: +39.9; +39.2, +42.6, +65.5, +97.4
S244, P1, 14.84: +40.4; +39.5, +42.8, +65.4, +97.1
S301, P1, 15.06: +41.3; +40.3, +43.3, +65.7, +97.0
S213, P1, 14.14: +39.9; +39.6, +43.7, +67.7, +100.8 (its lowest state is S211)
S157, P1, 14.31: +38.8; +39.1, +44.2, +69.9, +104.5
S349, P1, 14.47: +42.0; +41.5, +44.6, +67.2, +98.8
S496, P1, 15.33: +43.6; +42.7, +45.2, +66.8, +97.4
S539, P1, 14.87: +44.2; +43.2, +45.5, +66.9, +97.3
S652, P1, 14.85: +45.2; +43.9, +46.1, +67.2, +97.4
S541, P1, 14.44: +44.2; +43.1, +46.1, +68.4, +99.7
S936, P1, 15.38: +47.5; +46.6, +49.1, +71.0, +101.8
S1217, P1, 15.20: +49.3; +47.9, +49.6, +70.0, +99.4 (soft modes, so its free energy is rough)
S860, P1, 15.10: +46.7; +47.1, +51.7, +76.9, +111.0
F4-1, P1, 15.47: +86.7; +86.2, +89.0, +111.3, +142.7 (vibrations borrowed from the most alike state)
F4-2, P1, 17.07: +92.4; +91.9, +94.7, +116.9, +148.3 (vibrations borrowed from the most alike state)

Would Hg2Ge3Ru3Pb4F44 split into other compounds? At each temperature in K, its lowest polymorph, that polymorph's free energy in meV per atom above the products', so that it splits where this is positive, and the reaction:

The products are the lowest mixture of the competing phases at each temperature, as ordered harmonic solids or ideal gases at 1 bar. There are no liquids, so a temperature at which a gas appears is rough. They form no solid solutions, which flatters a hot crystal. Nothing here says how fast it would split.

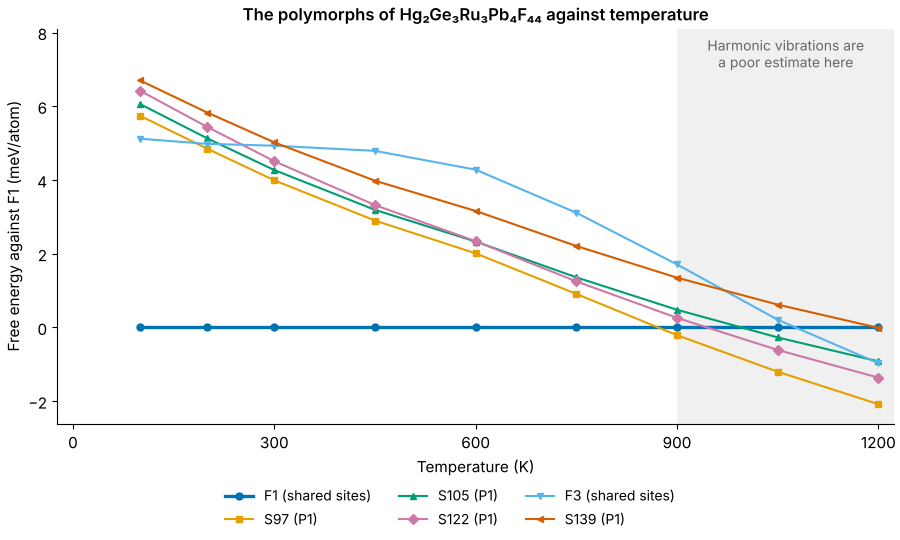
The free energies of the 6 polymorphs that come nearest to the lowest at some temperature up to 900 K, each with harmonic vibrations and any orderings of its own. The lowest is F1 from 100 to 750 K and S97 at 900 K. The next is S97 at 300 K, 4.0 meV/atom higher, and F1 at 900 K, 0.2 meV/atom higher.

